# Piezoelectricity, polarisation and second harmonics: CsAlSnAs2, polymorph F1

The nominal charges in CsAlSnAs2 are Cs +1, Al +3, Sn +2 and As -3.

Polymorph F1 of CsAlSnAs2 has several orderings, and each that is calculated stands for those nearest to it. At 300 K, ordering F1-1 (C2/m) stands for 84% and ordering F1-3 (P1) stands for 16% of the polymorph. Orderings that stand for the other 1% weren't taken further.

## Ordering F1-3 (P1)

### Strained cells

The point group 1 has no inversion centre, so a strain can polarise the crystal. The relaxed cell was strained in each of the six ways, in both senses, with the atoms held at their fractional places. Each cell gave its polarisation as a Berry phase, its stress and its forces, in r²SCAN+rVV10 in our DFT code, on a mesh of 4×4×2 k-points. Shears are engineering strains, and a positive stress is a tension. The phases are along the cell's three vectors, in cycles, and only their changes mean anything. For each cell our DFT code printed the axis, the mesh, and the electronic, ionic and total phases, and returned the stress in GPa, as xx, yy, zz, yz, xz and xy, and the forces in eV/Å:

```
strain xx +1%
b1 4×4×2 -0.92171191 229.44201767 228.52030576
b2 4×4×2 0.81293148 230.11179174 230.92472322
b3 4×4×2 0.60890944 214.38649867 214.99540812
stress 0.9691 0.2581 0.1774 -0.0770 -0.0002 0.0001
Al1 -0.00232 0.05801 -0.01903
Al2 0.00004 0.04617 -0.03177
Al3 -0.00095 -0.00610 -0.06087
Al4 0.00024 0.00611 0.06114
Al5 0.00250 0.05626 -0.01784
Al6 0.00087 -0.00667 -0.06206
Al7 -0.00018 0.00607 0.06170
Al8 -0.00066 -0.06146 0.01363
As1 0.00023 0.05944 -0.03870
As2 -0.00077 -0.05287 0.03041
As3 0.00053 -0.04432 -0.05312
As4 0.00003 0.05627 -0.00431
As5 0.00187 0.06378 -0.01757
As6 0.00112 -0.05756 0.00509
As7 0.00047 0.04463 0.05337
As8 -0.00421 -0.05643 0.04335
As9 -0.00020 0.06090 -0.04297
As10 0.00065 -0.05754 0.02210
As11 -0.00066 -0.04382 -0.05299
As12 0.00011 0.05672 -0.00595
As13 -0.00170 0.06306 -0.01761
As14 -0.00134 -0.05710 0.00536
As15 -0.00023 0.04420 0.05469
As16 0.00433 -0.05699 0.04284
Sn1 -0.00128 -0.04827 0.03627
Sn2 -0.00065 -0.06834 0.02012
Sn3 0.00023 0.06726 -0.02552
Sn4 0.00052 -0.07039 0.00716
Sn5 -0.00025 0.04858 -0.03517
Sn6 0.00129 -0.04914 0.03669
Sn7 0.00031 -0.06828 0.02010
Sn8 -0.00001 0.06711 -0.02418
Cs1 0.00054 0.00227 -0.00181
Cs2 0.00038 -0.00584 -0.00892
Cs3 -0.00049 0.00608 0.00769
Cs4 -0.00094 -0.00023 0.00048
Cs5 -0.00041 -0.00123 -0.00137
Cs6 -0.00033 -0.00578 -0.00790
Cs7 0.00042 0.00544 0.00663
Cs8 0.00092 0.00001 0.00080

strain xx -1%
b1 4×4×2 -0.92149256 229.44201767 228.52052511
b2 4×4×2 0.81069127 230.11179174 230.92248301
b3 4×4×2 0.61029570 214.38649867 214.99679437
stress -1.0413 -0.2763 -0.1866 0.0834 0.0003 0.0002
Al1 0.00150 -0.06412 0.02291
Al2 0.00000 -0.04929 0.03784
Al3 0.00084 0.00860 0.06677
Al4 -0.00011 -0.00944 -0.06729
Al5 -0.00182 -0.06235 0.02178
Al6 -0.00075 0.00925 0.06816
Al7 0.00004 -0.00941 -0.06775
Al8 0.00096 0.06708 -0.01754
As1 -0.00010 -0.06361 0.04322
As2 0.00073 0.05811 -0.03524
As3 -0.00040 0.04713 0.05819
As4 -0.00007 -0.06102 0.00466
As5 -0.00217 -0.06953 0.02086
As6 -0.00099 0.06242 -0.00584
As7 -0.00050 -0.04649 -0.05815
As8 0.00411 0.06052 -0.04808
As9 -0.00013 -0.06488 0.04732
As10 -0.00046 0.06388 -0.02517
As11 0.00061 0.04658 0.05802
As12 -0.00025 -0.06138 0.00705
As13 0.00166 -0.06918 0.02093
As14 0.00129 0.06207 -0.00597
As15 0.00040 -0.04634 -0.05970
As16 -0.00381 0.06105 -0.04764
Sn1 0.00124 0.05258 -0.03986
Sn2 0.00124 0.07258 -0.01952
Sn3 -0.00037 -0.07168 0.02428
Sn4 -0.00058 0.07712 -0.01052
Sn5 -0.00013 -0.05389 0.03910
Sn6 -0.00102 0.05323 -0.04028
Sn7 -0.00108 0.07263 -0.01967
Sn8 0.00014 -0.07182 0.02318
Cs1 -0.00070 -0.00164 0.00187
Cs2 -0.00009 0.00594 0.00883
Cs3 0.00047 -0.00616 -0.00766
Cs4 0.00099 -0.00022 -0.00036
Cs5 0.00080 0.00147 0.00142
Cs6 0.00021 0.00571 0.00798
Cs7 -0.00068 -0.00558 -0.00720
Cs8 -0.00102 0.00010 -0.00095

strain yy +1%
b1 4×4×2 -0.92229371 229.44201767 228.51972396
b2 4×4×2 0.81403447 230.11179174 230.92582621
b3 4×4×2 0.61013934 214.38649867 214.99663802
stress 0.2570 0.8424 0.1948 0.0328 0.0002 0.0001
Al1 0.00459 -0.05623 -0.04380
Al2 -0.00033 -0.07512 -0.03092
Al3 -0.00045 0.06528 -0.00804
Al4 0.00000 -0.06455 0.00809
Al5 -0.00479 -0.05667 -0.04329
Al6 0.00056 0.06547 -0.00799
Al7 -0.00009 -0.06503 0.00761
Al8 0.00015 0.04312 0.05113
As1 0.00012 0.07886 0.01069
As2 -0.00049 -0.03328 0.01268
As3 0.00019 -0.15572 -0.01135
As4 -0.00092 0.11241 -0.01482
As5 -0.00262 0.05607 -0.01330
As6 -0.00159 -0.11019 0.01102
As7 -0.00026 0.15641 0.01067
As8 0.00366 -0.06872 -0.01310
As9 -0.00028 0.08193 0.01007
As10 0.00065 -0.03750 0.00962
As11 -0.00023 -0.15554 -0.01154
As12 0.00076 0.11203 -0.00940
As13 0.00221 0.05756 -0.01348
As14 0.00165 -0.11026 0.01093
As15 0.00039 0.15579 0.01106
As16 -0.00339 -0.06993 -0.01362
Sn1 -0.00026 0.05974 0.03331
Sn2 -0.00297 -0.04183 0.01918
Sn3 -0.00003 0.03723 -0.02268
Sn4 0.00023 0.04941 0.05544
Sn5 0.00001 -0.07045 -0.03553
Sn6 0.00052 0.05938 0.03312
Sn7 0.00297 -0.04220 0.01878
Sn8 -0.00006 0.03248 -0.02395
Cs1 -0.00050 0.00040 -0.00027
Cs2 -0.00003 -0.00661 0.00900
Cs3 0.00060 0.00779 -0.00846
Cs4 0.00025 -0.00129 0.00040
Cs5 0.00058 -0.00216 0.00013
Cs6 0.00022 -0.01120 0.00999
Cs7 -0.00072 0.00513 -0.00775
Cs8 -0.00026 -0.00199 0.00033

strain yy -1%
b1 4×4×2 -0.92092396 229.44201767 228.52109371
b2 4×4×2 0.80964837 230.11179174 230.92144011
b3 4×4×2 0.60905502 214.38649867 214.99555369
stress -0.2775 -0.8981 -0.2034 -0.0345 -0.0001 0.0002
Al1 -0.00536 0.06714 0.04789
Al2 0.00039 0.08782 0.03502
Al3 0.00030 -0.07922 0.00744
Al4 0.00020 0.07763 -0.00775
Al5 0.00547 0.06758 0.04745
Al6 -0.00044 -0.07939 0.00756
Al7 -0.00008 0.07812 -0.00705
Al8 0.00005 -0.05345 -0.05650
As1 0.00006 -0.08033 -0.01211
As2 0.00038 0.03133 -0.01314
As3 -0.00006 0.16968 0.01011
As4 0.00104 -0.11489 0.01532
As5 0.00253 -0.05612 0.01389
As6 0.00195 0.11211 -0.01206
As7 0.00026 -0.16943 -0.00907
As8 -0.00398 0.06952 0.01498
As9 -0.00008 -0.08361 -0.01180
As10 -0.00042 0.03699 -0.00886
As11 0.00018 0.16945 0.01031
As12 -0.00101 -0.11410 0.01073
As13 -0.00242 -0.05817 0.01410
As14 -0.00198 0.11237 -0.01183
As15 -0.00024 -0.16922 -0.00980
As16 0.00412 0.07068 0.01541
Sn1 0.00004 -0.06916 -0.03563
Sn2 0.00369 0.04264 -0.01994
Sn3 -0.00008 -0.03812 0.02277
Sn4 -0.00025 -0.06021 -0.06025
Sn5 -0.00039 0.07936 0.03771
Sn6 -0.00008 -0.06910 -0.03546
Sn7 -0.00393 0.04319 -0.01970
Sn8 0.00020 -0.03314 0.02445
Cs1 0.00058 0.00079 0.00014
Cs2 0.00037 0.00636 -0.01040
Cs3 -0.00075 -0.00743 0.00979
Cs4 -0.00033 0.00091 -0.00029
Cs5 -0.00040 0.00267 -0.00028
Cs6 -0.00040 0.01107 -0.01124
Cs7 0.00060 -0.00459 0.00852
Cs8 0.00029 0.00228 -0.00047

strain zz +1%
b1 4×4×2 -0.92172589 229.44201767 228.52029178
b2 4×4×2 0.81168618 230.11179174 230.92347792
b3 4×4×2 0.61023836 214.38649867 214.99673703
stress 0.1753 0.1916 0.9581 0.0578 0.0000 0.0002
Al1 0.00049 0.00011 0.08503
Al2 0.00023 0.03769 0.02133
Al3 0.00007 -0.03063 0.00023
Al4 0.00013 0.03008 0.00089
Al5 -0.00056 -0.00001 0.08444
Al6 -0.00010 -0.03088 0.00045
Al7 -0.00013 0.03105 -0.00003
Al8 0.00025 0.00472 -0.08361
As1 0.00031 0.02978 -0.01440
As2 -0.00012 -0.03564 -0.08367
As3 0.00027 -0.00212 -0.04512
As4 0.00020 0.00095 0.14719
As5 0.00049 0.03558 0.07674
As6 -0.00014 0.01266 -0.14091
As7 0.00079 0.00309 0.04533
As8 -0.00163 -0.02524 0.01344
As9 -0.00036 0.03310 -0.02002
As10 0.00021 -0.03791 -0.08004
As11 -0.00026 -0.00261 -0.04584
As12 -0.00030 -0.01187 0.14316
As13 -0.00050 0.03592 0.07514
As14 0.00015 0.01262 -0.13992
As15 -0.00069 0.00251 0.04720
As16 0.00182 -0.02535 0.01376
Sn1 -0.00002 -0.04961 -0.01063
Sn2 -0.00196 0.05000 0.01929
Sn3 -0.00022 -0.05534 -0.01666
Sn4 -0.00014 -0.00325 -0.10565
Sn5 -0.00032 0.04593 0.02002
Sn6 0.00002 -0.05099 -0.01139
Sn7 0.00190 0.04969 0.01833
Sn8 0.00017 -0.05718 -0.01561
Cs1 0.00005 0.00112 0.00108
Cs2 -0.00008 0.00006 -0.00481
Cs3 0.00016 0.00070 0.00666
Cs4 0.00100 0.00012 -0.00021
Cs5 0.00004 0.00171 -0.00028
Cs6 0.00016 -0.00153 -0.00609
Cs7 -0.00034 0.00012 0.00432
Cs8 -0.00102 0.00085 0.00086

strain zz -1%
b1 4×4×2 -0.92147865 229.44201767 228.52053902
b2 4×4×2 0.81200336 230.11179174 230.92379510
b3 4×4×2 0.60889696 214.38649867 214.99539564
stress -0.1888 -0.2069 -1.0297 -0.0673 0.0001 0.0001
Al1 -0.00117 0.00163 -0.10028
Al2 -0.00024 -0.04118 -0.03175
Al3 -0.00029 0.03387 -0.00570
Al4 0.00006 -0.03399 0.00421
Al5 0.00113 0.00176 -0.09953
Al6 0.00031 0.03418 -0.00580
Al7 -0.00004 -0.03503 0.00518
Al8 -0.00005 -0.00651 0.09777
As1 -0.00018 -0.03289 0.01299
As2 0.00005 0.03841 0.09580
As3 -0.00014 0.00208 0.04421
As4 -0.00021 0.00018 -0.16405
As5 -0.00087 -0.03997 -0.08725
As6 0.00044 -0.01522 0.15584
As7 -0.00082 -0.00207 -0.04415
As8 0.00139 0.02860 -0.01073
As9 0.00003 -0.03643 0.01910
As10 0.00000 0.04282 0.09262
As11 0.00019 0.00256 0.04499
As12 0.00017 0.01448 -0.15794
As13 0.00055 -0.04076 -0.08536
As14 -0.00038 -0.01506 0.15492
As15 0.00087 -0.00189 -0.04632
As16 -0.00116 0.02857 -0.01126
Sn1 -0.00035 0.05566 0.02097
Sn2 0.00269 -0.05842 -0.01892
Sn3 0.00012 0.06351 0.01479
Sn4 0.00014 0.00238 0.12172
Sn5 -0.00003 -0.05250 -0.03161
Sn6 0.00059 0.05691 0.02174
Sn7 -0.00286 -0.05796 -0.01808
Sn8 -0.00005 0.06510 0.01383
Cs1 0.00005 -0.00027 -0.00126
Cs2 0.00043 -0.00052 0.00544
Cs3 -0.00026 -0.00027 -0.00762
Cs4 -0.00113 -0.00059 0.00039
Cs5 0.00009 -0.00164 0.00038
Cs6 -0.00034 0.00094 0.00735
Cs7 0.00016 0.00037 -0.00562
Cs8 0.00110 -0.00080 -0.00103

strain yz +2%
b1 4×4×2 -0.92211905 229.44201767 228.51989862
b2 4×4×2 0.81236520 230.11179174 230.92415694
b3 4×4×2 0.61105491 214.38649867 214.99755358
stress -0.1664 0.0543 0.1042 0.6663 0.0001 0.0003
Al1 0.00642 -0.06901 -0.01932
Al2 -0.00005 -0.06609 0.08110
Al3 0.00201 -0.00549 -0.07570
Al4 0.00044 0.00349 0.07916
Al5 -0.00642 -0.06824 -0.02000
Al6 -0.00183 -0.00600 -0.07670
Al7 -0.00059 -0.00016 0.07914
Al8 0.00044 0.07647 0.02503
As1 0.00003 -0.00432 0.15205
As2 0.00005 -0.00181 -0.10176
As3 -0.00159 -0.03483 -0.05189
As4 0.00051 0.03757 0.05332
As5 -0.00130 0.01062 0.10967
As6 -0.00012 -0.02826 -0.02932
As7 -0.00065 0.03515 0.04869
As8 -0.00513 -0.01290 -0.14555
As9 -0.00008 -0.00799 0.16102
As10 -0.00028 -0.02315 -0.10786
As11 0.00177 -0.03537 -0.05265
As12 -0.00048 0.03217 0.02876
As13 0.00123 0.00924 0.11103
As14 0.00020 -0.02808 -0.02942
As15 0.00056 0.03751 0.04782
As16 0.00527 -0.01342 -0.14577
Sn1 -0.00047 0.07866 -0.11400
Sn2 -0.00201 0.04093 0.10479
Sn3 0.00009 -0.04517 -0.11060
Sn4 -0.00006 0.08370 0.01225
Sn5 -0.00014 -0.08044 0.10339
Sn6 0.00059 0.07841 -0.11612
Sn7 0.00181 0.03983 0.10445
Sn8 -0.00016 -0.04723 -0.11347
Cs1 -0.00359 0.00321 0.00128
Cs2 -0.00086 0.01113 0.00937
Cs3 -0.00023 -0.00879 -0.00814
Cs4 0.00057 -0.00061 0.00123
Cs5 0.00389 0.00349 0.00373
Cs6 0.00073 0.01284 0.00826
Cs7 0.00005 -0.00676 -0.00930
Cs8 -0.00062 -0.00030 0.00202

strain yz -2%
b1 4×4×2 -0.92111974 229.44201767 228.52089794
b2 4×4×2 0.81133450 230.11179174 230.92312624
b3 4×4×2 0.60820657 214.38649867 214.99470524
stress 0.1542 -0.0804 -0.1462 -0.6830 0.0000 0.0000
Al1 -0.00645 0.07165 0.01918
Al2 0.00013 0.06714 -0.08111
Al3 -0.00225 0.00811 0.06709
Al4 -0.00026 -0.00712 -0.07076
Al5 0.00636 0.07078 0.01992
Al6 0.00206 0.00867 0.06827
Al7 0.00043 -0.00369 -0.07044
Al8 -0.00030 -0.07944 -0.02575
As1 0.00008 -0.00395 -0.15749
As2 -0.00020 -0.00132 0.10240
As3 0.00181 0.03560 0.05048
As4 -0.00054 -0.03894 -0.05644
As5 0.00102 -0.00994 -0.11491
As6 0.00024 0.03077 0.03229
As7 0.00071 -0.03483 -0.04694
As8 0.00399 0.01949 0.15360
As9 -0.00021 -0.00079 -0.16642
As10 0.00051 0.02103 0.11345
As11 -0.00195 0.03616 0.05131
As12 0.00036 -0.03423 -0.03183
As13 -0.00128 -0.00931 -0.11615
As14 -0.00025 0.03078 0.03260
As15 -0.00045 -0.03761 -0.04618
As16 -0.00372 0.02003 0.15364
Sn1 0.00001 -0.07635 0.11601
Sn2 0.00279 -0.05551 -0.10822
Sn3 -0.00018 0.05991 0.11255
Sn4 0.00011 -0.08527 -0.01073
Sn5 -0.00026 0.07897 -0.10616
Sn6 0.00010 -0.07622 0.11828
Sn7 -0.00283 -0.05422 -0.10797
Sn8 0.00028 0.06233 0.11556
Cs1 0.00364 -0.00208 -0.00152
Cs2 0.00126 -0.01220 -0.01307
Cs3 0.00010 0.01017 0.01139
Cs4 -0.00066 0.00025 -0.00094
Cs5 -0.00368 -0.00344 -0.00338
Cs6 -0.00099 -0.01406 -0.01146
Cs7 -0.00019 0.00819 0.01175
Cs8 0.00066 0.00051 -0.00194

strain xz +2%
b1 4×4×2 -0.92149162 229.44201767 228.52052605
b2 4×4×2 0.81180226 230.11179174 230.92359400
b3 4×4×2 0.60967068 214.38649867 214.99616935
stress -0.0168 -0.0086 -0.0164 0.0028 0.6323 -0.1889
Al1 -0.05067 0.00122 -0.00225
Al2 -0.08860 -0.00353 0.00586
Al3 -0.14375 0.00291 0.00726
Al4 0.14516 -0.00287 -0.00591
Al5 -0.04929 -0.00552 0.00408
Al6 -0.14574 0.00256 0.00474
Al7 0.14505 -0.00342 -0.00619
Al8 0.04298 0.00268 -0.00093
As1 -0.11080 -0.00380 0.00575
As2 0.05950 0.00215 -0.00186
As3 -0.15053 0.00131 0.00299
As4 0.02465 0.00031 0.00063
As5 -0.03160 -0.00750 0.00452
As6 -0.02135 -0.00039 0.00047
As7 0.14938 -0.00202 -0.00067
As8 0.11604 0.00398 -0.01133
As9 -0.11963 -0.00436 0.00519
As10 0.03754 0.00113 0.00028
As11 -0.15041 0.00357 0.00232
As12 0.01985 0.00016 0.00014
As13 -0.03169 0.00465 -0.00327
As14 -0.02124 0.00007 -0.00163
As15 0.15218 -0.00196 -0.00481
As16 0.11546 0.00297 0.00109
Sn1 0.09255 0.00229 -0.00253
Sn2 0.02056 0.00151 -0.00354
Sn3 -0.02447 -0.00132 0.00010
Sn4 0.02884 0.00146 -0.00079
Sn5 -0.09421 -0.00445 0.00288
Sn6 0.09349 0.00663 -0.00533
Sn7 0.01968 0.00082 0.00164
Sn8 -0.02436 -0.00133 0.00114
Cs1 -0.00357 -0.00309 0.00032
Cs2 -0.02594 -0.00021 0.00169
Cs3 0.02466 -0.00129 -0.00221
Cs4 0.00067 0.00024 0.00169
Cs5 -0.00164 0.00359 -0.00024
Cs6 -0.02275 0.00217 0.00371
Cs7 0.02196 -0.00082 -0.00330
Cs8 0.00206 -0.00048 -0.00172

strain xz -2%
b1 4×4×2 -0.92174274 229.44201767 228.52027493
b2 4×4×2 0.81180319 230.11179174 230.92359493
b3 4×4×2 0.60966669 214.38649867 214.99616537
stress -0.0159 -0.0091 -0.0163 0.0027 -0.6322 0.1892
Al1 0.05129 -0.00552 0.00412
Al2 0.08857 -0.00338 0.00496
Al3 0.14342 0.00237 0.00462
Al4 -0.14498 -0.00329 -0.00621
Al5 0.04854 0.00126 -0.00217
Al6 0.14607 0.00287 0.00752
Al7 -0.14523 -0.00267 -0.00588
Al8 -0.04280 0.00169 -0.00191
As1 0.11087 -0.00387 0.00462
As2 -0.05959 0.00167 -0.00108
As3 0.15059 0.00339 0.00235
As4 -0.02467 -0.00016 -0.00028
As5 0.03070 0.00485 -0.00368
As6 0.02149 -0.00001 -0.00155
As7 -0.14954 -0.00160 -0.00459
As8 -0.11580 0.00319 0.00118
As9 0.11936 -0.00444 0.00589
As10 -0.03732 0.00204 -0.00064
As11 0.15040 0.00115 0.00307
As12 -0.01996 0.00033 0.00108
As13 0.03226 -0.00783 0.00423
As14 0.02116 -0.00034 0.00068
As15 -0.15186 -0.00211 -0.00103
As16 -0.11526 0.00405 -0.01127
Sn1 -0.09265 0.00668 -0.00510
Sn2 -0.02013 0.00081 0.00163
Sn3 0.02437 -0.00124 0.00104
Sn4 -0.02879 0.00188 0.00010
Sn5 0.09388 -0.00468 0.00376
Sn6 -0.09313 0.00219 -0.00231
Sn7 -0.02033 0.00165 -0.00369
Sn8 0.02448 -0.00128 0.00031
Cs1 0.00348 0.00372 -0.00027
Cs2 0.02627 0.00233 0.00367
Cs3 -0.02488 -0.00091 -0.00327
Cs4 -0.00082 -0.00072 -0.00148
Cs5 0.00197 -0.00343 0.00042
Cs6 0.02259 -0.00004 0.00180
Cs7 -0.02204 -0.00109 -0.00209
Cs8 -0.00196 0.00051 0.00141

strain xy +2%
b1 4×4×2 -0.91796056 229.44201767 228.52405711
b2 4×4×2 0.81180798 230.11179174 230.92359972
b3 4×4×2 0.60961883 214.38649867 214.99611751
stress -0.0272 -0.0268 -0.0050 0.0080 -0.1892 0.7623
Al1 0.13784 0.00178 0.00757
Al2 0.08504 -0.00244 0.00211
Al3 -0.03865 -0.00020 0.00220
Al4 0.03941 -0.00066 -0.00211
Al5 0.13533 -0.01127 -0.00244
Al6 -0.03955 0.00045 0.00250
Al7 0.03894 -0.00039 -0.00269
Al8 -0.12696 0.00577 -0.00291
As1 0.16355 -0.00372 0.00309
As2 -0.16040 -0.00006 -0.00248
As3 -0.10038 0.00090 0.00205
As4 0.18319 -0.01099 0.00100
As5 0.18050 -0.01877 -0.00434
As6 -0.18463 0.00726 -0.00227
As7 0.10083 -0.00089 -0.00389
As8 -0.15358 0.01240 -0.00076
As9 0.16174 -0.00370 0.00319
As10 -0.17556 0.00446 -0.00151
As11 -0.10020 0.00045 0.00535
As12 0.17882 -0.00827 0.00132
As13 0.17655 0.00837 0.00927
As14 -0.18407 0.01180 -0.00069
As15 0.09887 0.00002 -0.00320
As16 -0.15181 -0.00642 -0.00353
Sn1 -0.10994 0.00340 -0.00126
Sn2 -0.15523 0.00381 -0.00388
Sn3 0.16045 -0.01027 -0.00014
Sn4 -0.15758 0.00827 -0.00305
Sn5 0.11500 -0.00362 0.00217
Sn6 -0.11058 0.00453 -0.00375
Sn7 -0.15607 0.01693 0.00333
Sn8 0.15876 -0.01081 0.00022
Cs1 0.00325 0.00001 -0.00349
Cs2 -0.01965 -0.00017 -0.00192
Cs3 0.01876 0.00066 0.00039
Cs4 -0.00018 -0.00032 0.00056
Cs5 -0.00768 0.00106 0.00371
Cs6 -0.02085 0.00126 0.00009
Cs7 0.01739 -0.00098 0.00085
Cs8 -0.00067 0.00035 -0.00068

strain xy -2%
b1 4×4×2 -0.92525078 229.44201767 228.51676689
b2 4×4×2 0.81181519 230.11179174 230.92360693
b3 4×4×2 0.60960670 214.38649867 214.99610537
stress -0.0271 -0.0265 -0.0051 0.0076 0.1893 -0.7620
Al1 -0.13909 -0.01107 -0.00232
Al2 -0.08493 -0.00113 0.00251
Al3 0.03851 0.00018 0.00224
Al4 -0.03923 -0.00021 -0.00267
Al5 -0.13418 0.00223 0.00756
Al6 0.03965 -0.00037 0.00216
Al7 -0.03909 -0.00039 -0.00189
Al8 0.12723 0.00588 -0.00392
As1 -0.16338 -0.00353 0.00297
As2 0.16046 0.00296 -0.00248
As3 0.10057 0.00074 0.00520
As4 -0.18310 -0.00811 0.00068
As5 -0.17773 0.00905 0.00902
As6 0.18494 0.01169 -0.00078
As7 -0.10080 0.00010 -0.00295
As8 0.15135 -0.00655 -0.00344
As9 -0.16207 -0.00367 0.00314
As10 0.17559 0.00122 -0.00115
As11 0.10005 0.00103 0.00192
As12 -0.17906 -0.01092 0.00163
As13 -0.17958 -0.01859 -0.00443
As14 0.18383 0.00730 -0.00225
As15 -0.09872 -0.00126 -0.00378
As16 0.15445 0.01227 -0.00090
Sn1 0.10969 0.00432 -0.00361
Sn2 0.15593 0.01660 0.00347
Sn3 -0.16060 -0.01066 0.00016
Sn4 0.15749 0.00663 -0.00291
Sn5 -0.11542 -0.00392 0.00189
Sn6 0.11104 0.00304 -0.00123
Sn7 0.15516 0.00366 -0.00387
Sn8 -0.15860 -0.00996 0.00010
Cs1 -0.00305 0.00101 0.00361
Cs2 0.01996 0.00064 0.00036
Cs3 -0.01898 -0.00122 0.00123
Cs4 0.00005 -0.00007 -0.00050
Cs5 0.00771 0.00002 -0.00354
Cs6 0.02069 0.00014 -0.00182
Cs7 -0.01745 0.00089 0.00014
Cs8 0.00075 0.00004 0.00041
```

A change of one cycle is a polarisation of one electron's charge times that vector over the volume. For the strain yy the phases change by -0.00137, 0.00439, 0.00108 over 2%. Multiplying by the unstrained vectors, dividing by 1217.50 Å³ and by the strain, and taking 1 e/Å² as 16.022 C/m² gives 0.000, 0.031, 0.011 C/m² along x, y and z. Here and below a 3×6 matrix has the polarisation along x, y and z as rows and the strains xx, yy, zz, yz, xz and xy as columns. With the atoms held, and averaged over the symmetry, the piezoelectric tensor e in C/m² is:

```
 0.000   0.000   0.000   0.000   0.001   0.019
 0.011   0.031   0.001   0.007   0.000   0.000
-0.014   0.011   0.014   0.015   0.000   0.000
```

Real atoms don't stay put. The strain's forces on them, Λ, shift them by Φ⁻¹Λ, where Φ is the force constants, and the Born charges turn those shifts into a polarisation. The shifts, in Å for a strain of 1, are the following for one atom of each site, along x, y and z:

| Site | xx | yy | zz | yz | xz | xy |
| --- | --- | --- | --- | --- | --- | --- |
| Al1 | -0.02 0.91 -0.01 | 0.05 -0.62 -0.18 | 0.00 -0.80 -0.74 | -0.02 -0.73 -0.92 | -0.88 -0.02 0.00 | 0.21 -0.01 0.02 |
| Al2 | 0.00 -0.77 0.52 | 0.02 -1.26 0.46 | 0.00 0.80 0.21 | 0.00 0.63 -0.71 | 0.24 0.00 -0.01 | -1.19 0.00 -0.01 |
| Al3 | -0.04 -0.17 0.00 | -0.02 0.35 -0.10 | -0.01 0.23 1.17 | 0.01 -0.33 -0.44 | -0.18 -0.01 -0.03 | 0.40 -0.01 0.01 |
| Al4 | 0.01 0.32 0.00 | 0.01 -0.29 0.02 | 0.01 -0.22 -1.06 | 0.01 0.15 0.40 | 0.21 0.00 0.02 | -0.54 -0.01 -0.01 |
| Al5 | 0.02 0.87 0.03 | -0.05 -0.57 -0.13 | 0.00 -0.84 -0.72 | 0.02 -0.74 -0.93 | -0.85 0.02 -0.01 | 0.19 0.01 -0.02 |
| Al6 | 0.04 -0.19 -0.07 | 0.02 0.39 -0.10 | 0.01 0.21 1.15 | -0.02 -0.34 -0.46 | -0.22 0.01 0.03 | 0.43 0.00 0.00 |
| Al7 | -0.01 0.30 0.02 | 0.00 -0.30 0.05 | -0.01 -0.23 -1.08 | -0.01 0.18 0.41 | 0.21 0.00 -0.02 | -0.52 0.00 0.01 |
| Al8 | 0.00 -0.86 -0.15 | -0.04 0.71 0.08 | -0.01 0.92 0.83 | 0.00 0.76 0.97 | 0.90 0.01 0.01 | -0.06 0.02 0.00 |
| As1 | 0.01 1.61 -0.83 | -0.03 1.58 -0.66 | 0.01 -1.17 -0.91 | 0.01 -0.84 1.14 | -1.12 -0.03 0.02 | 2.33 -0.03 -0.05 |
| As2 | -0.02 -0.07 0.48 | 0.00 -0.70 0.32 | -0.02 -0.83 -0.83 | 0.00 -0.43 -1.14 | -0.35 0.01 -0.01 | -0.73 -0.02 -0.01 |
| As3 | 0.00 -0.31 -0.91 | -0.01 -1.64 0.51 | 0.00 0.42 -2.01 | -0.02 -0.30 0.09 | -1.00 -0.02 0.02 | -1.18 0.00 -0.03 |
| As4 | -0.01 -0.15 -0.07 | -0.04 2.10 -0.09 | 0.01 1.52 2.29 | 0.02 0.64 1.10 | 1.57 -0.02 0.00 | 0.85 -0.06 0.02 |
| As5 | 0.08 0.17 -0.32 | -0.01 1.06 -0.32 | -0.02 0.72 0.67 | -0.03 0.54 1.22 | 0.49 -0.05 0.01 | 0.97 0.02 -0.05 |
| As6 | 0.03 0.20 -0.03 | 0.00 -1.86 -0.07 | 0.01 -1.50 -2.50 | -0.01 -0.67 -0.94 | -1.55 -0.02 0.01 | -0.75 -0.04 0.01 |
| As7 | 0.03 0.44 0.89 | 0.00 1.70 -0.55 | 0.01 -0.42 2.11 | 0.01 0.12 -0.12 | 0.99 0.00 0.03 | 1.05 -0.01 -0.03 |
| As8 | -0.16 -1.78 0.96 | -0.06 -1.52 0.65 | -0.05 1.22 0.95 | 0.05 0.86 -1.19 | 1.11 0.01 -0.06 | -2.16 -0.03 -0.05 |
| As9 | -0.01 1.66 -0.87 | 0.04 1.56 -0.65 | -0.01 -1.12 -1.11 | -0.02 -0.82 1.19 | -1.19 0.03 -0.02 | 2.33 0.03 0.05 |
| As10 | 0.02 -0.27 0.25 | 0.00 -0.74 0.16 | 0.02 -0.67 -0.68 | 0.00 -0.56 -1.12 | -0.48 -0.01 0.00 | -0.81 0.02 0.01 |
| As11 | -0.01 -0.32 -0.92 | 0.02 -1.60 0.46 | 0.00 0.41 -2.04 | 0.02 -0.31 0.06 | -1.03 0.01 -0.02 | -1.17 -0.01 0.03 |
| As12 | 0.01 -0.04 -0.11 | 0.03 2.09 0.00 | -0.02 1.50 2.58 | -0.02 0.57 0.97 | 1.55 0.01 0.01 | 0.89 0.05 -0.01 |
| As13 | -0.08 0.17 -0.28 | -0.01 1.25 -0.21 | 0.03 0.74 0.61 | 0.04 0.51 1.16 | 0.49 0.05 0.00 | 0.92 -0.02 0.06 |
| As14 | -0.03 0.18 0.00 | 0.00 -1.87 -0.01 | -0.01 -1.51 -2.47 | 0.01 -0.67 -0.95 | -1.52 0.02 -0.01 | -0.73 0.03 -0.01 |
| As15 | -0.03 0.42 0.98 | 0.00 1.69 -0.50 | -0.01 -0.46 2.16 | -0.01 0.15 -0.16 | 1.03 0.00 -0.04 | 1.05 0.00 0.03 |
| As16 | 0.15 -1.79 0.93 | 0.06 -1.58 0.67 | 0.05 1.18 0.93 | -0.05 0.84 -1.20 | 1.09 -0.01 0.05 | -2.16 0.04 0.04 |
| Sn1 | -0.03 0.73 -0.34 | 0.01 1.04 -0.35 | -0.07 -0.91 -0.20 | 0.01 -0.47 0.53 | -0.19 -0.01 -0.01 | 1.12 0.00 -0.02 |
| Sn2 | -0.07 -1.02 0.27 | -0.02 0.55 -0.13 | 0.02 1.76 1.63 | 0.02 0.53 0.29 | 1.63 -0.02 -0.05 | -0.72 -0.05 -0.01 |
| Sn3 | 0.01 1.10 -0.33 | 0.01 -0.41 0.09 | 0.00 -1.72 -1.52 | 0.00 -0.61 -0.32 | -1.66 -0.01 0.01 | 0.76 -0.02 -0.02 |
| Sn4 | 0.00 -0.92 -0.02 | 0.03 0.53 0.15 | 0.01 0.82 0.37 | 0.01 0.80 0.90 | 0.87 0.00 -0.01 | -0.32 -0.02 0.01 |
| Sn5 | 0.00 -0.71 0.23 | -0.02 -1.02 0.30 | 0.00 1.03 0.21 | 0.00 0.49 -0.52 | 0.12 0.01 0.00 | -0.99 0.01 0.01 |
| Sn6 | 0.04 0.71 -0.31 | -0.01 1.14 -0.29 | 0.07 -0.94 -0.21 | -0.01 -0.49 0.51 | -0.15 0.01 0.02 | 1.11 0.00 0.02 |
| Sn7 | 0.06 -1.00 0.23 | 0.01 0.58 -0.13 | -0.02 1.73 1.60 | -0.02 0.49 0.28 | 1.63 0.02 0.04 | -0.65 0.04 0.01 |
| Sn8 | -0.01 1.07 -0.29 | -0.01 -0.45 0.12 | 0.00 -1.76 -1.57 | 0.00 -0.57 -0.32 | -1.65 0.02 -0.01 | 0.77 0.02 0.02 |
| Cs1 | 0.04 0.10 -0.15 | -0.09 0.07 -0.12 | -0.01 0.01 0.05 | -0.04 0.00 0.07 | -0.05 -0.02 -0.02 | 0.15 -0.03 -0.23 |
| Cs2 | -0.01 -2.11 -0.36 | -0.01 -1.28 0.90 | -0.04 0.96 -0.92 | -0.03 2.19 0.19 | -1.78 -0.18 -0.03 | -2.63 -0.11 -0.04 |
| Cs3 | 0.00 2.13 0.29 | 0.02 1.54 -0.88 | 0.04 -0.77 1.10 | 0.00 -2.20 -0.16 | 1.50 -0.12 0.05 | 2.36 0.09 -0.01 |
| Cs4 | -0.04 0.02 0.01 | 0.02 -0.10 0.08 | 0.09 0.00 -0.07 | 0.04 -0.07 -0.01 | 0.16 0.03 0.14 | -0.03 -0.01 0.07 |
| Cs5 | -0.05 -0.03 -0.06 | 0.08 0.01 -0.13 | 0.01 0.00 -0.10 | 0.05 0.02 0.10 | -0.02 0.02 0.02 | -0.12 0.03 0.23 |
| Cs6 | 0.01 -2.69 -0.26 | 0.06 -2.69 1.06 | 0.04 0.57 -0.98 | 0.01 2.56 0.13 | -1.60 0.17 0.03 | -2.71 0.14 0.03 |
| Cs7 | 0.01 2.04 0.44 | -0.04 0.82 -0.69 | -0.05 -0.90 0.86 | 0.00 -1.80 -0.25 | 1.46 0.11 -0.05 | 2.32 -0.08 0.00 |
| Cs8 | 0.05 0.00 0.11 | -0.02 -0.28 0.20 | -0.06 0.04 0.24 | -0.03 -0.08 0.13 | 0.19 -0.03 -0.14 | -0.05 0.01 -0.08 |

They add this to e, in C/m²:

```
 0.000   0.000   0.000   0.000   0.000  -0.029
 0.001  -0.071   0.000   0.013   0.000   0.001
 0.001   0.005  -0.001  -0.010   0.000  -0.001
```

So the whole tensor is:

```
 0.000   0.000   0.000   0.000   0.001  -0.009
 0.012  -0.040   0.001   0.020   0.000   0.001
-0.013   0.016   0.013   0.005   0.000   0.000
```

Its largest entry has a size of 0.04 ± 0.01 C/m². Worked out again, it changes by 0.004 with the Born charges raised by the program's estimate of their error.

The same shifts lower the elastic constants by ΛᵀΦ⁻¹Λ/V, from a mean of 95.6 GPa for C₁₁, C₂₂ and C₃₃ with the atoms held to 65.1. At zero field, in GPa, they are:

```
83.2  15.4  17.6  -4.6   0.0   0.0
15.4  46.1  20.8  -1.0   0.0   0.0
17.6  20.8  66.2  -3.1   0.0   0.0
-4.6  -1.0  -3.1  21.4   0.0   0.0
 0.0   0.0   0.0   0.0  20.4  -8.4
 0.0   0.0   0.0   0.0  -8.4  16.5
```

The response to a stress is d = e C⁻¹, in pC/N:

```
 0.00   0.01   0.00  -0.01  -0.22  -0.67
 0.34  -1.11   0.32   1.00   0.01   0.07
-0.25   0.37   0.15   0.21  -0.02  -0.04
```

Over all directions, the largest longitudinal coefficient, the charge on two faces for a force across them, is 1.3 ± 0.1 pC/N, along (0.02, -0.96, 0.26). Worked out again, it changes by 0.10 with the Born charges raised by the program's estimate of their error. The strained cells' mesh, cutoff and step weren't tested, and aren't in these error bars. In Kelvin's form, which doubles the shear constants, the lowest eigenvalue of the elastic constants is 19.6 GPa.

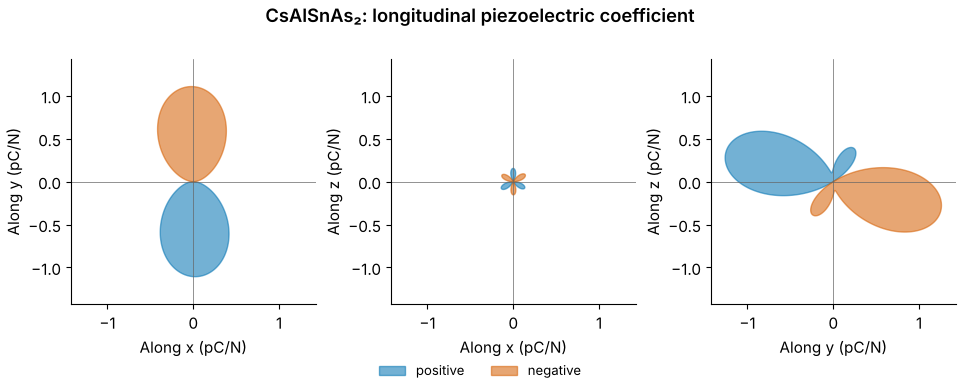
The longitudinal piezoelectric coefficient of ordering F1-3 (P1) in the three Cartesian planes. The distance from the centre is its size along that direction, and the colour its sign. A plane that looks empty has almost none.

### Polarisation

The point group 1 is polar. A polarisation has a meaning only against a non-polar reference, and the nearest centrosymmetric arrangement that was found in this cell needs an atom to move by 1.45 Å, so none is given.

### Second harmonics

Third-order perturbation theory in r²SCAN gives the electrons' static second-order susceptibility, half of which is the second-harmonic tensor. In pm/V, with the harmonic's polarisation as rows and the pump's pairs xx, yy, zz, yz, xz and xy as columns, it returned the susceptibility:

```
 0.0306  -0.0122   0.1626  -0.0013  -3.2863   6.7670
 6.7670  -2.1775   7.2331  -2.8309  -0.0013  -0.0122
-3.2863  -2.8309   9.6603   7.2331   0.1626  -0.0013
```

Halved and averaged over the symmetry, that is:

```
 0.015  -0.006   0.081  -0.001  -1.643   3.384
 3.384  -1.089   3.617  -1.415  -0.001  -0.006
-1.643  -1.415   4.830   3.617   0.081  -0.001
```

The largest static second-harmonic coefficient is d₃₃ = 5 ± 3 pm/V, and the root mean square for a powder is 3.96. That error bar is the program's own bound, by which they aren't converged. These are the limits at long wavelength. The indices' dispersion, which decides whether the phases can be matched, isn't included.

These values belong to single orderings and aren't averaged. A disordered crystal that holds each ordering and its inverse equally has no net piezoelectricity, polarisation or second harmonic.

The error bars are numerical, and rounded up. They leave out the functional's own error, which is usually the larger, and all effects of temperature.

```
Our DFT code, r²SCAN+rVV10, the stress and forces of a strained cell: 40 atoms (P1 at rest), 4×4×2 k-points, 500 eV, 25 s (median of 12 runs) on one NVIDIA GB200 GPU
```

## Limits

All values are at 0 K, for a single domain.
